# Powder patterns and thermal motion: K7Na7Tl7Ag7Hg8O18, polymorph F1

DFT here is VASP in r²SCAN+rVV10.

The nominal charges in K7Na7Tl7Ag7Hg8O18 are K +1, Na +1, Tl +1, Ag +1, Hg +1 and O -2.

The phonons here are calculated in the learned interatomic potential that was used for the structure search.

A powder pattern is how a laboratory would recognise the phase. The lines' places follow from the cell by Bragg's law, λ = 2d sin θ, and their strengths from the structure factor F = Σ f·exp(−2π² g·U·g)·exp(2πi g·r), summed over the atoms. Here g is the reciprocal vector of length 1/d, r an atom's place, U its tensor of mean square displacements, and f its scattering strength. For X-rays f starts at the atomic number and falls with sin θ/λ, and for neutrons it's a fixed length, which doesn't grow with the atomic number. Both come from standard tables for neutral, natural atoms. The wavelength is set to λ = 1.5406 Å (copper Kα₁) throughout.

Polymorph F1's values are those of ordering F1-1 (P1, 54 atoms) alone. It stands for 100% of the weight at 300 K, which is its own and that of any other orderings that weren't calculated and are assigned to it. It is periodic, so disorder among the sites isn't included.

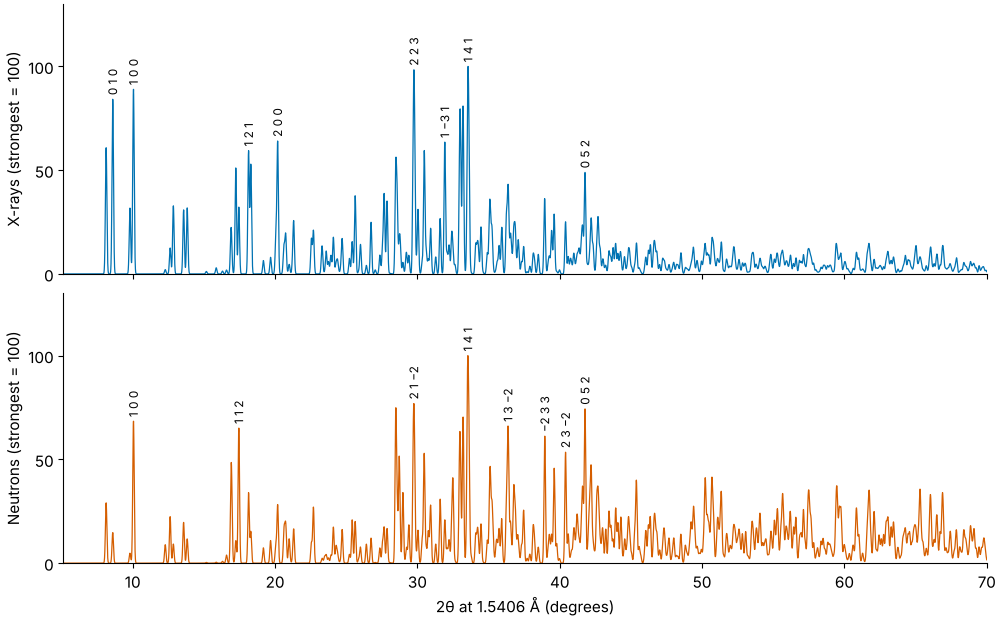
The calculated powder pattern of F1, for X-rays (top) and neutrons (bottom). Lines are given a full width of 0.12°, and some strong peaks are labelled, in the conventional cell of F1, by the reflection that adds the most at their top.

## Polymorph F1

DFT's static cell, in P1, has a = 8.854, b = 10.853 and c = 11.428 Å, with α = 70.9°, β = 82.3° and γ = 82.7°. The thermal strain comes from the learned potential's phonons in twelve strained cells. To first order it is the elastic compliance times Σ E·γ/V, where E is a mode's energy with its zero-point part, γ its Grüneisen tensor and V the volume. At 300 K that gives 0.66%, 0.61% and 1.08% along a, b and c. The cell then has a = 8.913, b = 10.919 and c = 11.552 Å, with α = 70.9°, β = 82.1° and γ = 82.5°, which is 2.3% larger in volume. The fractional coordinates are left as DFT's.

### Thermal motion

An atom of mass m has U = Σ E·e·e*/(m·ω²), averaged over the mesh's wave vectors and summed over the branches, where E is a mode's energy with its zero-point part and e the atom's part of its eigenvector. These come from the learned potential's harmonic phonons, on a mesh of 8×6×6. A finite mesh misses a little of the longest waves' motion. At 300 K the distinct sites have the following, in Å², with B = 8π²U for the mean.

| Element and Wyckoff letter | x | y | z | Least U | Middle | Greatest | Mean U | B |
| --- | --- | --- | --- | --- | --- | --- | --- | --- |
| O a | 0.2816 | 0.8346 | 0.1033 | 0.0111 | 0.0238 | 0.0604 | 0.0318 | 2.51 |
| O a | 0.1253 | 0.2725 | 0.7770 | 0.0135 | 0.0156 | 0.0225 | 0.0172 | 1.36 |
| O a | 0.6372 | 0.7214 | 0.9917 | 0.0111 | 0.0163 | 0.0188 | 0.0154 | 1.22 |
| O a | 0.5095 | 0.3171 | 0.5982 | 0.0118 | 0.0179 | 0.0367 | 0.0221 | 1.75 |
| O a | 0.8916 | 0.2547 | 0.0389 | 0.0109 | 0.0152 | 0.0212 | 0.0158 | 1.25 |
| O a | 0.4936 | 0.0361 | 0.8628 | 0.0132 | 0.0149 | 0.0216 | 0.0166 | 1.31 |
| O a | 0.0348 | 0.5257 | 0.9825 | 0.0116 | 0.0153 | 0.0309 | 0.0193 | 1.52 |
| O a | 0.0715 | 0.1318 | 0.5388 | 0.0128 | 0.0158 | 0.0293 | 0.0193 | 1.52 |
| O a | 0.4605 | 0.2123 | 0.3796 | 0.0106 | 0.0150 | 0.0214 | 0.0157 | 1.24 |
| O a | 0.9373 | 0.6691 | 0.2583 | 0.0120 | 0.0163 | 0.0255 | 0.0179 | 1.42 |
| O a | 0.7663 | 0.9861 | 0.3604 | 0.0133 | 0.0193 | 0.0226 | 0.0184 | 1.45 |
| O a | 0.9573 | 0.8090 | 0.8160 | 0.0127 | 0.0238 | 0.0372 | 0.0246 | 1.94 |
| O a | 0.1881 | 0.2714 | 0.1942 | 0.0117 | 0.0170 | 0.0271 | 0.0186 | 1.47 |
| O a | 0.3028 | 0.6170 | 0.6809 | 0.0139 | 0.0160 | 0.0212 | 0.0170 | 1.35 |
| O a | 0.4898 | 0.0861 | 0.1782 | 0.0108 | 0.0158 | 0.0239 | 0.0168 | 1.33 |
| O a | 0.2478 | 0.4755 | 0.4066 | 0.0110 | 0.0150 | 0.0205 | 0.0155 | 1.22 |
| O a | 0.8484 | 0.9449 | 0.0441 | 0.0120 | 0.0160 | 0.0218 | 0.0166 | 1.31 |
| O a | 0.8169 | 0.1389 | 0.7363 | 0.0112 | 0.0138 | 0.0180 | 0.0143 | 1.13 |
| Na a | 0.7480 | 0.0956 | 0.1506 | 0.0133 | 0.0177 | 0.0217 | 0.0176 | 1.39 |
| Na a | 0.9304 | 0.1417 | 0.9031 | 0.0144 | 0.0148 | 0.0214 | 0.0169 | 1.33 |
| Na a | 0.2027 | 0.2811 | 0.3886 | 0.0129 | 0.0145 | 0.0207 | 0.0160 | 1.27 |
| Na a | 0.7419 | 0.9404 | 0.8652 | 0.0138 | 0.0146 | 0.0246 | 0.0177 | 1.39 |
| Na a | 0.8847 | 0.7076 | 0.0333 | 0.0144 | 0.0193 | 0.0451 | 0.0263 | 2.07 |
| Na a | 0.1705 | 0.6751 | 0.8364 | 0.0154 | 0.0178 | 0.0212 | 0.0182 | 1.43 |
| Na a | 0.2784 | 0.4353 | 0.6244 | 0.0142 | 0.0179 | 0.0184 | 0.0168 | 1.33 |
| K a | 0.2940 | 0.7158 | 0.3364 | 0.0169 | 0.0268 | 0.0463 | 0.0300 | 2.37 |
| K a | 0.1961 | 0.5604 | 0.1585 | 0.0149 | 0.0196 | 0.0246 | 0.0197 | 1.56 |
| K a | 0.3413 | 0.1236 | 0.6529 | 0.0156 | 0.0266 | 0.0354 | 0.0258 | 2.04 |
| K a | 0.2869 | 0.1332 | 0.0108 | 0.0181 | 0.0215 | 0.0278 | 0.0225 | 1.78 |
| K a | 0.7277 | 0.1604 | 0.4979 | 0.0150 | 0.0204 | 0.0379 | 0.0244 | 1.93 |
| K a | 0.5622 | 0.8804 | 0.1178 | 0.0122 | 0.0147 | 0.0419 | 0.0229 | 1.81 |
| K a | 0.0703 | 0.0525 | 0.3384 | 0.0184 | 0.0310 | 0.0353 | 0.0283 | 2.23 |
| Ag a | 0.7722 | 0.5113 | 0.2969 | 0.0134 | 0.0173 | 0.0319 | 0.0209 | 1.65 |
| Ag a | 0.5845 | 0.5209 | 0.1072 | 0.0124 | 0.0220 | 0.0442 | 0.0262 | 2.07 |
| Ag a | 0.5035 | 0.5118 | 0.7705 | 0.0132 | 0.0293 | 0.0430 | 0.0285 | 2.25 |
| Ag a | 0.3851 | 0.7947 | 0.5656 | 0.0139 | 0.0252 | 0.0313 | 0.0235 | 1.85 |
| Ag a | 0.8298 | 0.5103 | 0.6853 | 0.0119 | 0.0218 | 0.0367 | 0.0235 | 1.85 |
| Ag a | 0.6911 | 0.3650 | 0.9427 | 0.0149 | 0.0159 | 0.0340 | 0.0216 | 1.70 |
| Ag a | 0.9980 | 0.5283 | 0.4540 | 0.0139 | 0.0159 | 0.0231 | 0.0176 | 1.39 |
| Hg a | 0.0654 | 0.8917 | 0.0734 | 0.0101 | 0.0150 | 0.0219 | 0.0157 | 1.24 |
| Hg a | 0.0162 | 0.9658 | 0.6762 | 0.0119 | 0.0162 | 0.0232 | 0.0171 | 1.35 |
| Hg a | 0.7449 | 0.6342 | 0.8496 | 0.0106 | 0.0231 | 0.0783 | 0.0373 | 2.95 |
| Hg a | 0.6800 | 0.8472 | 0.6228 | 0.0212 | 0.0323 | 0.0511 | 0.0349 | 2.75 |
| Hg a | 0.8440 | 0.8202 | 0.3216 | 0.0116 | 0.0162 | 0.0190 | 0.0156 | 1.23 |
| Hg a | 0.0406 | 0.7144 | 0.5831 | 0.0167 | 0.0260 | 0.0434 | 0.0287 | 2.27 |
| Hg a | 0.6297 | 0.6097 | 0.4991 | 0.0166 | 0.0215 | 0.0402 | 0.0261 | 2.06 |
| Hg a | 0.0689 | 0.4059 | 0.8727 | 0.0120 | 0.0141 | 0.0202 | 0.0154 | 1.22 |
| Tl a | 0.4402 | 0.2964 | 0.1588 | 0.0107 | 0.0118 | 0.0150 | 0.0125 | 0.99 |
| Tl a | 0.9584 | 0.2913 | 0.6237 | 0.0104 | 0.0136 | 0.0190 | 0.0143 | 1.13 |
| Tl a | 0.4964 | 0.4144 | 0.3935 | 0.0099 | 0.0119 | 0.0154 | 0.0124 | 0.98 |
| Tl a | 0.9423 | 0.3632 | 0.1609 | 0.0104 | 0.0133 | 0.0156 | 0.0131 | 1.03 |
| Tl a | 0.4066 | 0.8371 | 0.8904 | 0.0105 | 0.0217 | 0.0264 | 0.0196 | 1.54 |
| Tl a | 0.4774 | 0.0054 | 0.3805 | 0.0107 | 0.0151 | 0.0178 | 0.0145 | 1.15 |
| Tl a | 0.5856 | 0.2375 | 0.7909 | 0.0107 | 0.0119 | 0.0139 | 0.0122 | 0.96 |

| T (K) | Mean U of O | Mean U of Na | Mean U of K | Mean U of Ag | Mean U of Hg | Mean U of Tl |
| --- | --- | --- | --- | --- | --- | --- |
| 0 | 0.0044 | 0.0043 | 0.0041 | 0.0023 | 0.0018 | 0.0013 |
| 100 | 0.0078 | 0.0075 | 0.0091 | 0.0080 | 0.0081 | 0.0049 |
| 200 | 0.0129 | 0.0128 | 0.0168 | 0.0155 | 0.0160 | 0.0094 |
| 300 | 0.0185 | 0.0185 | 0.0248 | 0.0231 | 0.0239 | 0.0141 |
| 400 | 0.0242 | 0.0243 | 0.0329 | 0.0307 | 0.0318 | 0.0187 |
| 600 | 0.0358 | 0.0361 | 0.0491 | 0.0460 | 0.0476 | 0.0281 |
| 900 | 0.0534 | 0.0539 | 0.0735 | 0.0690 | 0.0714 | 0.0421 |

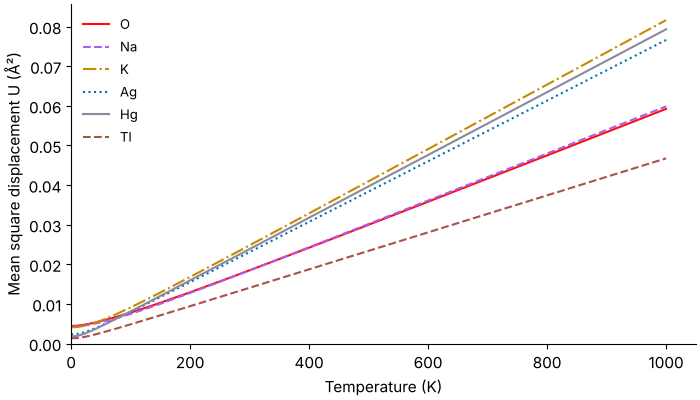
The harmonic mean square displacement along one direction in F1, averaged over directions and over each element's atoms. What remains at 0 K is zero-point motion.

### The strongest X-ray line, worked through

For 1 0 0, d = 8.7921 Å, so 2θ = 10.05° and sin θ/λ = 0.0569 per Å. Each element's sum is over its atoms in the calculated cell of 54, and holds their phases and thermal factors.

| Element | f (electrons) | Sum, real part | Imaginary part |
| --- | --- | --- | --- |
| O | 7.74 | 1.580 | 0.740 |
| Na | 10.47 | 2.176 | −0.266 |
| K | 18.01 | −0.870 | 2.752 |
| Ag | 45.90 | −1.343 | −2.665 |
| Hg | 78.60 | 3.188 | −2.259 |
| Tl | 79.49 | −2.701 | −0.041 |

Adding f times each sum gives |F| = 250.8 electrons. The line's strength is |F|² times the number of equivalent reflections, 2, times the Lorentz and polarisation factor (1 + cos²2θ)/(sin²θ·cos θ) = 257.6. Neutrons have the same form without the factor 1 + cos²2θ.

### Lines

From 2θ = 3.1° to 70°, 790 distinct reflections reach 1% of the strongest for X-rays or for neutrons. These are the 150 strongest. Reflections that overlap are listed apart.

| h k l | d (Å) | 2θ (°) | Equivalents | X-ray F (electrons) | X-ray strength (strongest = 100) | Neutron F (fm) | Neutron strength (strongest = 100) |
| --- | --- | --- | --- | --- | --- | --- | --- |
| 0 0 1 | 10.8629 | 8.13 | 2 | 167.5 | 68.3 | 20.4 | 41.5 |
| 0 1 0 | 10.2778 | 8.60 | 2 | 208.3 | 94.6 | 15.4 | 21.0 |
| 0 1 1 | 9.0133 | 9.81 | 2 | 145.9 | 35.6 | 10.0 | 6.9 |
| 1 0 0 | 8.7921 | 10.05 | 2 | 250.8 | 100.0 | 38.7 | 97.8 |
| 1 1 0 | 7.0035 | 12.63 | 2 | 118.3 | 14.0 | 27.8 | 32.0 |
| 1 1 1 | 6.8813 | 12.85 | 2 | 195.2 | 36.8 | 18.1 | 13.1 |
| 1 0 −1 | 6.5201 | 13.57 | 2 | 147.4 | 18.8 | 24.6 | 21.8 |
| 0 1 −1 | 6.5132 | 13.58 | 2 | 136.9 | 16.2 | 13.5 | 6.5 |
| 1 −1 0 | 6.3994 | 13.83 | 2 | 207.1 | 35.8 | 21.9 | 16.7 |
| 1 −1 1 | 5.2405 | 16.91 | 2 | 192.6 | 20.5 | 42.4 | 42.0 |
| 1 1 −1 | 5.2267 | 16.95 | 2 | 107.4 | 6.4 | 38.4 | 34.2 |
| 0 2 0 | 5.1389 | 17.24 | 2 | 328.6 | 57.4 | 26.3 | 15.5 |
| 1 1 2 | 5.0769 | 17.45 | 2 | 264.1 | 36.2 | 65.1 | 93.0 |
| 1 2 1 | 4.8870 | 18.14 | 2 | 372.1 | 66.3 | 48.8 | 48.4 |
| 1 0 2 | 4.8444 | 18.30 | 2 | 354.2 | 59.0 | 32.9 | 21.6 |
| 0 2 2 | 4.5066 | 19.68 | 2 | 149.2 | 9.0 | 30.0 | 15.6 |
| 2 0 0 | 4.3960 | 20.18 | 2 | 426.3 | 69.8 | 49.0 | 39.5 |
| −1 2 1 | 4.2971 | 20.65 | 2 | 131.5 | 6.3 | 31.5 | 15.6 |
| 0 1 −2 | 4.2785 | 20.74 | 2 | 228.2 | 18.9 | 37.0 | 21.4 |
| 0 2 −1 | 4.1665 | 21.31 | 2 | 281.9 | 27.3 | 39.4 | 23.0 |
| 2 0 −1 | 3.9392 | 22.55 | 2 | 248.7 | 18.9 | 32.1 | 13.7 |
| 2 −1 0 | 3.9150 | 22.69 | 2 | 276.2 | 23.0 | 53.7 | 37.9 |
| 1 1 3 | 3.6904 | 24.10 | 2 | 273.2 | 19.8 | 46.0 | 24.8 |
| 2 0 2 | 3.5992 | 24.72 | 2 | 263.5 | 17.5 | 44.7 | 22.3 |
| 1 3 1 | 3.5016 | 25.42 | 2 | 208.3 | 10.3 | 50.4 | 26.8 |
| 1 0 3 | 3.4738 | 25.62 | 2 | 248.5 | 14.4 | 33.3 | 11.5 |
| 1 2 3 | 3.4728 | 25.63 | 2 | 346.6 | 28.0 | 40.8 | 17.3 |
| −1 1 3 | 3.3310 | 26.74 | 2 | 362.2 | 28.0 | 42.4 | 17.2 |
| −2 1 2 | 3.2220 | 27.66 | 2 | 462.3 | 42.4 | 51.5 | 23.9 |
| 2 −2 0 | 3.1997 | 27.86 | 2 | 418.2 | 34.2 | 47.0 | 19.6 |
| 2 −1 2 | 3.1318 | 28.48 | 2 | 540.2 | 54.5 | 108.4 | 100.0 |
| 0 1 −3 | 3.1215 | 28.57 | 2 | 456.0 | 38.5 | 65.3 | 36.0 |
| −1 2 3 | 3.1061 | 28.72 | 2 | 273.5 | 13.7 | 89.3 | 66.7 |
| 2 2 −1 | 3.0786 | 28.98 | 2 | 186.6 | 6.3 | 76.8 | 48.6 |
| −1 3 2 | 3.0357 | 29.40 | 2 | 239.9 | 10.0 | 57.3 | 26.3 |
| 2 1 −2 | 3.0044 | 29.71 | 2 | 622.0 | 65.9 | 87.2 | 59.7 |
| 2 2 3 | 2.9967 | 29.79 | 2 | 591.9 | 59.4 | 84.2 | 55.3 |
| 2 −2 1 | 2.9723 | 30.04 | 2 | 456.9 | 34.8 | 54.1 | 22.5 |
| 2 0 3 | 2.9444 | 30.33 | 2 | 187.6 | 5.7 | 45.4 | 15.5 |
| 3 1 1 | 2.9316 | 30.47 | 2 | 326.4 | 17.2 | 72.7 | 39.5 |
| 2 3 2 | 2.9296 | 30.49 | 2 | 501.2 | 40.5 | 65.1 | 31.7 |
| 3 0 1 | 2.9041 | 30.76 | 2 | 221.1 | 7.7 | 54.4 | 21.7 |
| 1 1 −3 | 2.8881 | 30.94 | 2 | 270.9 | 11.5 | 62.1 | 28.0 |
| 2 3 0 | 2.8301 | 31.59 | 2 | 348.9 | 18.2 | 57.6 | 23.2 |
| 1 1 4 | 2.8284 | 31.61 | 2 | 287.3 | 12.3 | 55.6 | 21.6 |
| 1 −3 1 | 2.8012 | 31.92 | 2 | 697.4 | 71.1 | 65.6 | 29.5 |
| 3 1 2 | 2.7755 | 32.23 | 2 | 326.3 | 15.2 | 48.3 | 15.7 |
| 3 0 −1 | 2.7604 | 32.41 | 2 | 377.1 | 20.1 | 62.0 | 25.6 |
| 3 −1 0 | 2.7530 | 32.50 | 2 | 282.8 | 11.2 | 88.6 | 52.1 |
| 0 0 4 | 2.7157 | 32.96 | 2 | 537.6 | 39.4 | 91.9 | 54.6 |
| −1 3 3 | 2.7106 | 33.02 | 2 | 702.8 | 67.1 | 93.1 | 55.8 |
| −2 1 3 | 2.6989 | 33.17 | 2 | 359.8 | 17.4 | 37.7 | 9.1 |
| 0 4 1 | 2.6976 | 33.18 | 2 | 375.4 | 18.9 | 48.2 | 14.8 |
| 3 0 2 | 2.6953 | 33.21 | 2 | 544.6 | 39.8 | 97.5 | 60.6 |
| 2 3 3 | 2.6942 | 33.23 | 2 | 413.9 | 23.0 | 58.6 | 21.9 |
| 3 −1 1 | 2.6753 | 33.47 | 2 | 137.6 | 2.5 | 50.5 | 16.0 |
| 1 4 1 | 2.6709 | 33.52 | 2 | 585.4 | 45.0 | 100.4 | 63.1 |
| 3 1 −1 | 2.6699 | 33.54 | 2 | 438.2 | 25.2 | 51.2 | 16.4 |
| 0 4 2 | 2.6696 | 33.54 | 2 | 327.9 | 14.1 | 58.2 | 21.2 |
| 2 0 −3 | 2.6661 | 33.59 | 2 | 347.8 | 15.8 | 52.8 | 17.4 |
| 3 2 2 | 2.6641 | 33.61 | 2 | 481.0 | 30.2 | 56.6 | 20.0 |
| 1 4 2 | 2.6635 | 33.62 | 2 | 317.7 | 13.2 | 68.1 | 28.9 |
| −3 1 1 | 2.6620 | 33.64 | 2 | 248.1 | 8.0 | 55.2 | 18.9 |
| −2 3 1 | 2.6275 | 34.09 | 2 | 344.6 | 15.0 | 56.0 | 19.0 |
| 0 2 −3 | 2.6000 | 34.47 | 2 | 453.4 | 25.4 | 67.4 | 27.0 |
| −2 2 3 | 2.5580 | 35.05 | 2 | 370.6 | 16.4 | 40.8 | 9.6 |
| 2 1 4 | 2.5536 | 35.11 | 2 | 304.2 | 11.0 | 82.8 | 39.4 |
| 2 3 −1 | 2.5446 | 35.24 | 2 | 421.3 | 20.9 | 78.5 | 35.2 |
| 1 4 3 | 2.5103 | 35.74 | 2 | 354.7 | 14.4 | 52.9 | 15.6 |
| 0 4 3 | 2.4988 | 35.91 | 2 | 359.3 | 14.6 | 70.2 | 27.2 |
| 1 2 −3 | 2.4756 | 36.26 | 2 | 397.3 | 17.5 | 64.8 | 22.8 |
| 1 3 −2 | 2.4693 | 36.35 | 2 | 510.2 | 28.7 | 109.0 | 64.0 |
| 3 −1 2 | 2.4661 | 36.40 | 2 | 464.8 | 23.7 | 83.9 | 37.9 |
| −1 4 2 | 2.4579 | 36.53 | 2 | 299.6 | 9.8 | 55.5 | 16.5 |
| 0 1 −4 | 2.4428 | 36.76 | 2 | 339.8 | 12.4 | 79.1 | 33.1 |
| 3 2 −1 | 2.4378 | 36.84 | 2 | 366.5 | 14.4 | 58.5 | 18.0 |
| −3 2 1 | 2.4258 | 37.03 | 2 | 224.3 | 5.3 | 52.6 | 14.4 |
| 3 0 3 | 2.3994 | 37.45 | 2 | 325.1 | 10.9 | 75.2 | 28.9 |
| 3 −2 1 | 2.3584 | 38.13 | 2 | 311.7 | 9.6 | 68.2 | 23.0 |
| −1 3 4 | 2.3528 | 38.22 | 2 | 263.6 | 6.8 | 54.8 | 14.8 |
| 2 4 0 | 2.3119 | 38.92 | 2 | 435.7 | 18.0 | 56.0 | 15.0 |
| −2 3 3 | 2.3107 | 38.95 | 2 | 447.6 | 18.9 | 105.2 | 52.6 |
| −1 4 3 | 2.3095 | 38.97 | 2 | 221.4 | 4.6 | 68.3 | 22.2 |
| −3 2 2 | 2.2916 | 39.28 | 2 | 263.8 | 6.5 | 55.2 | 14.3 |
| 1 2 5 | 2.2836 | 39.43 | 2 | 503.1 | 23.3 | 64.7 | 19.5 |
| 1 1 5 | 2.2731 | 39.62 | 2 | 433.0 | 17.1 | 98.3 | 44.6 |
| 2 3 −2 | 2.2306 | 40.40 | 2 | 563.1 | 27.6 | 128.9 | 74.0 |
| 4 1 1 | 2.2207 | 40.59 | 2 | 329.1 | 9.3 | 67.3 | 20.0 |
| 2 −1 4 | 2.2008 | 40.98 | 2 | 326.1 | 9.0 | 57.5 | 14.4 |
| 1 3 5 | 2.1878 | 41.23 | 2 | 264.7 | 5.8 | 70.3 | 21.3 |
| 0 3 −3 | 2.1711 | 41.56 | 2 | 282.7 | 6.5 | 60.6 | 15.6 |
| 0 3 5 | 2.1689 | 41.61 | 2 | 389.3 | 12.4 | 75.3 | 24.0 |
| 1 5 2 | 2.1674 | 41.64 | 2 | 316.0 | 8.1 | 65.2 | 18.0 |
| 4 1 2 | 2.1610 | 41.76 | 2 | 465.4 | 17.5 | 78.3 | 25.7 |
| 1 0 5 | 2.1605 | 41.78 | 2 | 347.8 | 9.8 | 66.8 | 18.7 |
| 0 5 2 | 2.1604 | 41.78 | 2 | 581.6 | 27.4 | 120.7 | 61.2 |
| −2 4 2 | 2.1485 | 42.02 | 2 | 180.8 | 2.6 | 61.2 | 15.6 |
| 4 2 1 | 2.1443 | 42.11 | 2 | 267.3 | 5.7 | 74.3 | 22.9 |
| 0 2 −4 | 2.1393 | 42.21 | 2 | 563.0 | 25.1 | 120.1 | 59.5 |
| 2 4 −1 | 2.1209 | 42.59 | 2 | 403.6 | 12.6 | 96.9 | 38.1 |
| 4 2 2 | 2.1167 | 42.68 | 2 | 419.3 | 13.6 | 79.2 | 25.3 |
| 4 2 0 | 2.0909 | 43.23 | 2 | 222.7 | 3.7 | 72.2 | 20.6 |
| 4 1 −1 | 2.0809 | 43.45 | 2 | 316.5 | 7.4 | 88.9 | 31.0 |
| −3 3 2 | 2.0737 | 43.61 | 2 | 234.7 | 4.0 | 62.7 | 15.3 |
| −2 3 4 | 2.0675 | 43.75 | 2 | 435.3 | 13.8 | 60.7 | 14.3 |
| −4 1 1 | 2.0593 | 43.93 | 2 | 412.2 | 12.3 | 84.6 | 27.5 |
| 2 5 2 | 2.0524 | 44.09 | 2 | 383.2 | 10.5 | 82.8 | 26.2 |
| 1 5 0 | 2.0433 | 44.30 | 2 | 323.0 | 7.4 | 72.8 | 20.1 |
| 1 4 5 | 2.0203 | 44.83 | 2 | 394.6 | 10.8 | 84.0 | 26.2 |
| 0 1 −5 | 2.0021 | 45.26 | 2 | 248.3 | 4.2 | 72.7 | 19.3 |
| 0 4 5 | 1.9972 | 45.37 | 2 | 395.2 | 10.5 | 108.9 | 43.1 |
| 4 3 1 | 1.9955 | 45.41 | 2 | 296.2 | 5.9 | 62.4 | 14.1 |
| 0 5 4 | 1.9626 | 46.22 | 2 | 338.4 | 7.4 | 78.2 | 21.5 |
| 4 −2 0 | 1.9575 | 46.35 | 2 | 373.7 | 8.9 | 84.9 | 25.2 |
| 3 2 5 | 1.9387 | 46.82 | 2 | 407.3 | 10.4 | 68.2 | 16.0 |
| 0 2 6 | 1.9057 | 47.68 | 2 | 280.8 | 4.7 | 67.3 | 15.1 |
| 4 −1 3 | 1.8495 | 49.23 | 2 | 171.7 | 1.6 | 73.6 | 17.1 |
| 1 −5 1 | 1.8436 | 49.39 | 2 | 463.2 | 11.9 | 91.3 | 26.2 |
| 1 6 2 | 1.8145 | 50.24 | 2 | 351.4 | 6.6 | 93.8 | 26.9 |
| −1 2 6 | 1.8107 | 50.35 | 2 | 365.3 | 7.1 | 79.2 | 19.1 |
| 1 4 −3 | 1.8062 | 50.49 | 2 | 384.5 | 7.8 | 72.2 | 15.8 |
| 0 5 5 | 1.8027 | 50.59 | 2 | 166.2 | 1.5 | 70.8 | 15.1 |
| 4 0 4 | 1.7996 | 50.69 | 2 | 472.7 | 11.7 | 120.9 | 44.0 |
| 1 −4 3 | 1.7961 | 50.79 | 2 | 406.1 | 8.6 | 82.7 | 20.5 |
| 1 4 6 | 1.7858 | 51.11 | 2 | 214.2 | 2.4 | 69.7 | 14.4 |
| −4 3 1 | 1.7778 | 51.35 | 2 | 390.3 | 7.7 | 95.8 | 27.0 |
| 2 −2 5 | 1.7032 | 53.78 | 2 | 307.7 | 4.3 | 78.3 | 16.8 |
| 3 2 −4 | 1.6947 | 54.07 | 2 | 277.2 | 3.5 | 74.4 | 15.0 |
| 5 3 2 | 1.6728 | 54.84 | 2 | 446.1 | 8.7 | 84.7 | 19.0 |
| −2 2 6 | 1.6655 | 55.10 | 2 | 318.9 | 4.4 | 82.3 | 17.8 |
| 1 5 6 | 1.6598 | 55.30 | 2 | 398.7 | 6.8 | 105.2 | 28.9 |
| −4 3 3 | 1.6500 | 55.66 | 2 | 344.7 | 5.0 | 96.0 | 23.8 |
| −3 5 2 | 1.6361 | 56.17 | 2 | 277.0 | 3.2 | 93.9 | 22.5 |
| −4 4 1 | 1.6114 | 57.11 | 2 | 365.2 | 5.3 | 98.9 | 24.3 |
| 5 1 −2 | 1.6032 | 57.43 | 2 | 234.7 | 2.2 | 79.5 | 15.6 |
| 2 −5 2 | 1.6006 | 57.54 | 2 | 322.9 | 4.1 | 82.0 | 16.5 |
| 5 4 2 | 1.5766 | 58.49 | 2 | 264.8 | 2.6 | 79.7 | 15.2 |
| 1 7 3 | 1.5535 | 59.45 | 2 | 333.2 | 4.0 | 92.2 | 19.9 |
| −1 1 7 | 1.5523 | 59.50 | 2 | 292.1 | 3.1 | 78.6 | 14.4 |
| 2 −6 0 | 1.5491 | 59.64 | 2 | 342.4 | 4.2 | 95.7 | 21.3 |
| −4 3 4 | 1.5464 | 59.75 | 2 | 366.2 | 4.8 | 93.4 | 20.2 |
| 5 2 5 | 1.5010 | 61.75 | 2 | 532.7 | 9.5 | 122.6 | 33.2 |
| 5 1 −3 | 1.4946 | 62.05 | 2 | 343.0 | 3.9 | 88.6 | 17.2 |
| 2 7 4 | 1.4934 | 62.10 | 2 | 380.6 | 4.8 | 93.9 | 19.3 |
| 3 7 3 | 1.4480 | 64.28 | 2 | 455.8 | 6.4 | 86.3 | 15.5 |
| 1 −7 0 | 1.4272 | 65.33 | 2 | 219.5 | 1.4 | 84.5 | 14.5 |
| 3 7 1 | 1.4132 | 66.06 | 2 | 364.2 | 3.8 | 85.5 | 14.6 |
| 6 0 3 | 1.4086 | 66.30 | 2 | 421.2 | 5.1 | 84.3 | 14.1 |
| 6 2 −1 | 1.3978 | 66.88 | 2 | 409.1 | 4.7 | 93.4 | 17.2 |
| 1 7 −1 | 1.3966 | 66.95 | 2 | 499.4 | 7.0 | 91.4 | 16.4 |

## Limits

As a test, six supercells were drawn from the harmonic phonons' own distribution of displacements, with zero-point motion. This is the rms force that the harmonic constants miss in them, as a share of the whole, at the first of 100, 300 and 600 K where it passes 40%. The test's supercell is smaller than the phonons', and has harmonic constants of its own. A large share need not shift an element's mean frequency much.

| T (K) | All atoms of F1 | O | Na | K | Ag | Hg | Tl |
| --- | --- | --- | --- | --- | --- | --- | --- |
| 300 | 37% | 36% | 34% | 44% | 46% | 33% | 37% |
| 600 | 51% | 49% | 55% | 58% | 56% | 53% | 43% |

Texture, absorption, anomalous scattering and diffuse scattering are left out. Each ordering is periodic, so lines that come only from its order would be weaker, broader or absent in a disordered sample. Neutrons are strongly absorbed by natural Hg, and that absorption is left out. In F1 51% of the rms force at 600 K isn't harmonic, so its values at that temperature and above are rough. For Ag in F1 46% of the rms force isn't harmonic at 300 K, so that element's motion is rough from there. No separate long-range electric term is added to the phonons, so the splitting of longitudinal from transverse optical modes is missing at Γ and rough near it.
